# The orderings of La2CeZn3Pb3Br21 on framework F3

The nominal charges in La2CeZn3Pb3Br21 are La +3, Ce +3, Zn +2, Pb +2 and Br -1. This lists ways in which its elements can be arranged on one framework, each relaxed, atoms and cell together. These energies come from a learned interatomic potential, not from DFT, and are for static structures at zero pressure.

Framework F3 was taken from state S7. In its cell of 60 atoms, La, Ce and Pb share sites, which gives 13860 arrangements. With the shared sites taken as alike it has space group P1, and 1 symmetry operations map the cell on itself. 1175 distinct ones were relaxed. A lattice cluster expansion proposed most of them, by importance sampling, but every energy is the potential's own.

The mean cell, in Å and degrees: a 10.361, b 12.133, c 15.753, α 67.1, β 77.7, γ 89.2
Its other atoms, in fractional coordinates:
Zn 0.797 0.802 0.696
Zn 0.307 0.669 0.788
Zn 0.134 0.464 0.035
Zn 0.641 0.337 0.121
Zn 0.472 0.129 0.363
Zn 0.065 0.036 0.445
Br 0.767 0.082 0.793
Br 0.867 0.716 0.968
Br 0.609 0.772 0.820
Br 0.509 0.833 0.040
Br 0.003 0.878 0.707
Br 0.857 0.595 0.710
Br 0.939 0.243 0.892
Br 0.096 0.542 0.871
Br 0.498 0.269 0.731
Br 0.548 0.709 0.280
Br 0.698 0.455 0.957
Br 0.592 0.489 0.189
Br 0.368 0.787 0.624
Br 0.189 0.493 0.639
Br 0.104 0.749 0.126
Br 0.201 0.385 0.302
Br 0.942 0.438 0.153
Br 0.842 0.499 0.373
Br 0.337 0.548 0.041
Br 0.193 0.265 0.039
Br 0.277 0.907 0.226
Br 0.429 0.208 0.202
Br 0.834 0.938 0.063
Br 0.874 0.379 0.615
Br 0.036 0.125 0.288
Br 0.928 0.153 0.522
Br 0.443 0.496 0.819
Br 0.527 0.158 0.974
Br 0.429 0.411 0.460
Br 0.534 0.051 0.632
Br 0.272 0.103 0.483
Br 0.176 0.168 0.704
Br 0.669 0.215 0.373
Br 0.526 0.929 0.374
Br 0.603 0.568 0.559
Br 0.764 0.870 0.537
Br 0.160 0.607 0.397
Br 0.215 0.045 0.945
Br 0.112 0.829 0.487
Br 0.259 0.821 0.856
Br 0.777 0.165 0.153
Br 0.860 0.826 0.304
The shared sites:
1 0.223 0.319 0.827
2 0.563 0.986 0.159
3 0.826 0.657 0.170
4 0.880 0.665 0.497
5 0.491 0.990 0.835
6 0.146 0.333 0.506
7 0.376 0.678 0.488
8 0.329 0.625 0.199
9 0.711 0.346 0.819
10 0.657 0.294 0.530
11 0.050 0.011 0.153
12 0.995 0.956 0.861

Each line gives the elements on the shared sites in that order, the space group before relaxing if it isn't P1, the number of arrangements that symmetry makes the same as this one, the relaxed volume in Å³/atom, and the energy in meV per atom above the lowest state of La2CeZn3Pb3Br21 that the search found. These are the 100 lowest of the 1175, in no order.

La La Ce La Pb Ce Pb Pb Pb Pb Pb La, ×1, 29.77, +5.0
La La Pb La La Ce Pb Ce Pb Pb Pb Pb, ×1, 29.78, +5.9
La La La Pb Ce La Pb Pb Pb Ce Pb Pb, ×1, 29.79, +4.6
Ce Pb La La Ce La Pb Pb Pb Pb Pb La, ×1, 29.71, +5.8
Ce La Pb Ce La La Pb La Pb Pb Pb Pb, ×1, 29.77, +5.7
Pb Pb La La La Ce Pb La Pb Pb Pb Ce, ×1, 29.67, +5.9
La Pb La Pb Ce La Pb Ce Pb La Pb Pb, ×1, 29.71, +5.8
La Pb Ce La La Ce Pb Pb Pb Pb Pb La, ×1, 29.71, +5.8
La La Ce Ce La La Pb Pb Pb Pb Pb Pb, ×1, 29.84, +1.5
La Pb La Ce Ce La Pb La Pb Pb Pb Pb, ×1, 29.77, +4.1
La Pb La Pb Ce La Pb La Pb Ce Pb Pb, ×1, 29.72, +5.6
La La Ce Pb La La Pb Pb Pb Ce Pb Pb, ×1, 29.79, +4.8
Ce La La La Ce Pb Pb Pb Pb La Pb Pb, ×1, 29.74, +5.4
Pb Ce Ce La La La Pb Pb Pb La Pb Pb, ×1, 29.74, +6.1
La La Pb Ce La Ce Pb La Pb Pb Pb Pb, ×1, 29.78, +5.6
Pb La Ce La Ce La Pb Pb Pb La Pb Pb, ×1, 29.74, +6.1
La La La Ce Pb La Pb Pb Pb Pb Pb Ce, ×1, 29.76, +5.5
La Ce La La Pb Ce Pb Pb Pb Pb Pb La, ×1, 29.77, +5.1
La Ce La Ce La La Pb Pb Pb Pb Pb Pb, ×1, 29.84, +1.7
Pb Ce La Ce La La Pb Pb Pb Pb Pb La, ×1, 29.75, +4.1
Pb La La La La Ce Pb Pb Pb Pb Pb Ce, ×1, 29.77, +4.2
La Pb La La Ce La Pb Ce Pb Pb Pb Pb, ×1, 29.77, +4.3
Pb Pb La La Ce La Pb Ce Pb Pb Pb La, ×1, 29.68, +6.0
La Pb La La Ce Ce Pb Pb Pb Pb Pb La, ×1, 29.71, +5.8
La Pb Ce Pb La La Pb Ce Pb La Pb Pb, ×1, 29.71, +5.8
La Pb Ce Ce La La Pb La Pb Pb Pb Pb, ×1, 29.76, +4.0
La La La Ce Ce La Pb Pb Pb Pb Pb Pb, ×1, 29.84, +1.6
Ce La Pb La La La Pb Ce Pb Pb Pb Pb, ×1, 29.78, +6.1
Ce La Ce La Pb La Pb Pb Pb Pb Pb La, ×1, 29.77, +5.2
Pb Pb Ce Ce La La Pb La Pb Pb Pb La, ×1, 29.67, +5.7
Pb La La Ce Ce La Pb Pb Pb Pb Pb La, ×1, 29.76, +4.1
La La Pb Ce Ce La Pb La Pb Pb Pb Pb, ×1, 29.77, +5.7
Ce Pb La Ce La La Pb La Pb Pb Pb Pb, ×1, 29.76, +4.1
La Ce Pb Ce La La Pb La Pb Pb Pb Pb, ×1, 29.78, +5.8
Ce Pb La Pb La La Pb Ce Pb La Pb Pb, ×1, 29.71, +5.9
Pb La Ce Pb La La Pb Pb Pb La Pb Ce, ×1, 29.70, +6.0
La La Ce La Ce Pb Pb Pb Pb La Pb Pb, ×1, 29.75, +5.4
Pb La La Ce La Ce Pb Pb Pb Pb Pb La, ×1, 29.76, +3.9
La La La Ce La Ce Pb Pb Pb Pb Pb Pb, ×1, 29.84, +1.4
La Ce Ce La La Pb Pb Pb Pb La Pb Pb, ×1, 29.74, +5.4
Pb La La La Ce La Pb Pb Pb Pb Pb Ce, ×1, 29.76, +4.2
Ce Pb La La La La Pb Ce Pb Pb Pb Pb, ×1, 29.77, +4.4
Pb La La La Ce Ce Pb Pb Pb La Pb Pb, ×1, 29.75, +6.0
La La Pb La Ce La Pb Ce Pb Pb Pb Pb, ×1, 29.77, +6.0
Ce La La Ce La La Pb Pb Pb Pb Pb Pb, ×1, 29.84, +1.7
La Pb La Ce La Ce Pb La Pb Pb Pb Pb, ×1, 29.76, +3.8
Pb La Ce La La La Pb Pb Pb Pb Pb Ce, ×1, 29.76, +4.2
La Ce La La Ce Pb Pb Pb Pb La Pb Pb, ×1, 29.74, +5.4
La Ce La La La Ce Pb Pb Pb Pb Pb Pb, ×1, 29.85, +1.5
La La Ce Pb La Ce Pb Pb Pb La Pb Pb, ×1, 29.78, +4.5
Pb Ce La La La Ce Pb Pb Pb Pb Pb La, ×1, 29.77, +4.0
La Pb La Ce Ce La Pb Pb Pb Pb Pb La, ×1, 29.70, +6.0
La La La La Ce Ce Pb Pb Pb Pb Pb Pb, ×1, 29.84, +1.4
La Pb Ce La La Ce Pb La Pb Pb Pb Pb, ×1, 29.77, +3.9
Pb La La La Ce Ce Pb Pb Pb Pb Pb La, ×1, 29.77, +3.9
Pb Pb Ce La La Ce Pb La Pb Pb Pb La, ×1, 29.67, +5.6
Ce La Ce La La La Pb Pb Pb Pb Pb Pb, ×1, 29.84, +1.6
La La La La Pb Ce Pb Pb Pb Pb Pb Ce, ×1, 29.77, +5.3
La Ce La Ce Pb La Pb Pb Pb Pb Pb La, ×1, 29.76, +5.2
Ce La La Pb Ce La Pb Pb Pb La Pb Pb, ×1, 29.78, +4.4
La La Ce La La Pb Pb Pb Pb Ce Pb Pb, ×1, 29.75, +5.8
Ce Pb Ce Pb La La Pb La Pb La Pb Pb, ×1, 29.71, +5.7
La Pb Ce Pb La Ce Pb La Pb La Pb Pb, ×1, 29.72, +5.5
La La La Pb Ce Ce Pb Pb Pb La Pb Pb, ×1, 29.77, +4.4
La Ce La Ce La Pb Pb Pb Pb La Pb Pb, ×1, 29.74, +5.5
Ce La La La Pb La Pb Pb Pb Pb Pb Ce, ×1, 29.77, +5.3
Pb La Ce La La Ce Pb Pb Pb Pb Pb La, ×1, 29.77, +3.8
La Pb La La Ce Ce Pb La Pb Pb Pb Pb, ×1, 29.77, +3.9
La La Ce La La Ce Pb Pb Pb Pb Pb Pb, ×1, 29.83, +1.4
Ce Pb Ce La La La Pb La Pb Pb Pb Pb, ×1, 29.77, +4.1
Ce La La La Ce La Pb Pb Pb Pb Pb Pb, ×1, 29.84, +1.5
La La Ce Ce Pb La Pb Pb Pb Pb Pb La, ×1, 29.77, +5.1
La La Pb Ce La La Pb Ce Pb Pb Pb Pb, ×1, 29.77, +6.1
Ce Pb La La La La Pb Pb Pb Pb Pb Ce, ×1, 29.71, +6.1
Ce Ce La La La La Pb Pb Pb Pb Pb Pb, ×1, 29.83, +1.7
Ce Pb La Pb Ce La Pb La Pb La Pb Pb, ×1, 29.71, +5.4
La La La La Ce Pb Pb Pb Pb Ce Pb Pb, ×1, 29.75, +5.8
Ce La Ce Pb La La Pb Pb Pb La Pb Pb, ×1, 29.78, +4.6
Pb Ce La Pb Ce La Pb Pb Pb La Pb La, ×1, 29.70, +5.9
La La Ce La Ce La Pb Pb Pb Pb Pb Pb, ×1, 29.84, +1.5
Pb La Ce La Ce La Pb Pb Pb Pb Pb La, ×1, 29.77, +3.9
La Ce Ce La La La Pb Pb Pb Pb Pb Pb, ×1, 29.84, +1.5
Pb Ce Ce La La La Pb Pb Pb Pb Pb La, ×1, 29.76, +3.9
Ce La Pb La Ce La Pb La Pb Pb Pb Pb, ×1, 29.78, +5.5
La La Ce La Pb La Pb Pb Pb Pb Pb Ce, ×1, 29.77, +5.4
Ce La La La La Ce Pb Pb Pb Pb Pb Pb, ×1, 29.84, +1.4
Ce Pb La Ce La La Pb Pb Pb Pb Pb La, ×1, 29.71, +6.0
La Ce Ce Pb La La Pb Pb Pb La Pb Pb, ×1, 29.77, +4.5
La Pb Ce La Ce La Pb La Pb Pb Pb Pb, ×1, 29.77, +4.0
Ce La La La La Pb Pb Pb Pb Ce Pb Pb, ×1, 29.74, +5.8
La La Ce Pb Ce La Pb Pb Pb La Pb Pb, ×1, 29.78, +4.4
La Ce La La Ce La Pb Pb Pb Pb Pb Pb, ×1, 29.84, +1.5
Pb Pb La Ce La La Pb Ce Pb Pb Pb La, ×1, 29.67, +6.0
La Pb La Ce La La Pb Ce Pb Pb Pb Pb, ×1, 29.77, +4.4
La La Pb La Ce Ce Pb La Pb Pb Pb Pb, ×1, 29.78, +5.6
Ce La La Pb La Ce Pb Pb Pb La Pb Pb, ×1, 29.77, +4.4
Ce Pb La La La Ce Pb La Pb Pb Pb Pb, ×1, 29.76, +3.8
La La La Ce Pb Ce Pb Pb Pb Pb Pb La, ×1, 29.77, +5.0
La Ce La La Pb La Pb Pb Pb Pb Pb Ce, ×1, 29.77, +5.4
Ce La La Ce La Pb Pb Pb Pb La Pb Pb, ×1, 29.74, +5.5

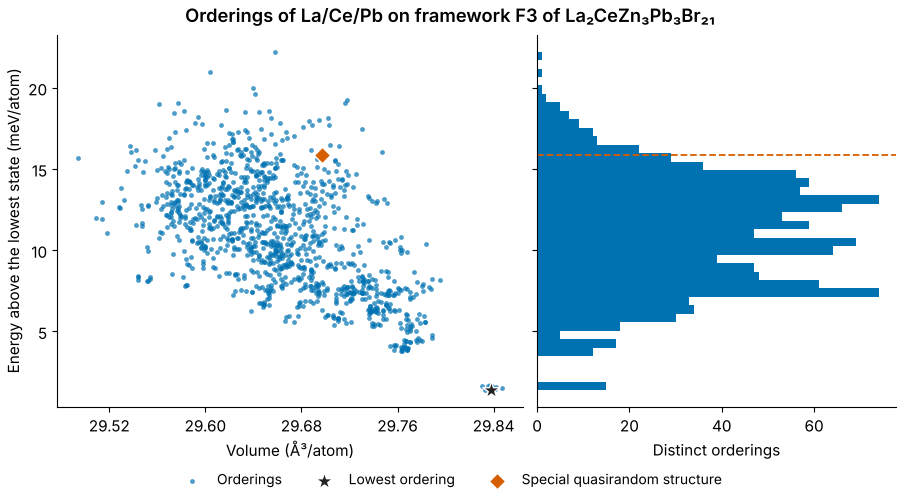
A sample of 1,175 orderings of La/Ce/Pb in the 60-atom cell of framework F3, weighted towards low energies, lies from +1.4 to +22.2 meV/atom once relaxed. The special quasirandom structure lies at +15.9.
